# Powder patterns and thermal motion: MnSnOF6, polymorph S3

DFT here is VASP in r²SCAN+rVV10.

The nominal charges in MnSnOF6 are Mn +4, Sn +4, O -2 and F -1.

The phonons here are calculated in the learned interatomic potential that was used for the structure search.

A powder pattern is how a laboratory would recognise the phase. The lines' places follow from the cell by Bragg's law, λ = 2d sin θ, and their strengths from the structure factor F = Σ f·exp(−2π² g·U·g)·exp(2πi g·r), summed over the atoms. Here g is the reciprocal vector of length 1/d, r an atom's place, U its tensor of mean square displacements, and f its scattering strength. For X-rays f starts at the atomic number and falls with sin θ/λ, and for neutrons it's a fixed length, which doesn't grow with the atomic number. Both come from standard tables for neutral, natural atoms. The wavelength is set to λ = 1.5406 Å (copper Kα₁) throughout.

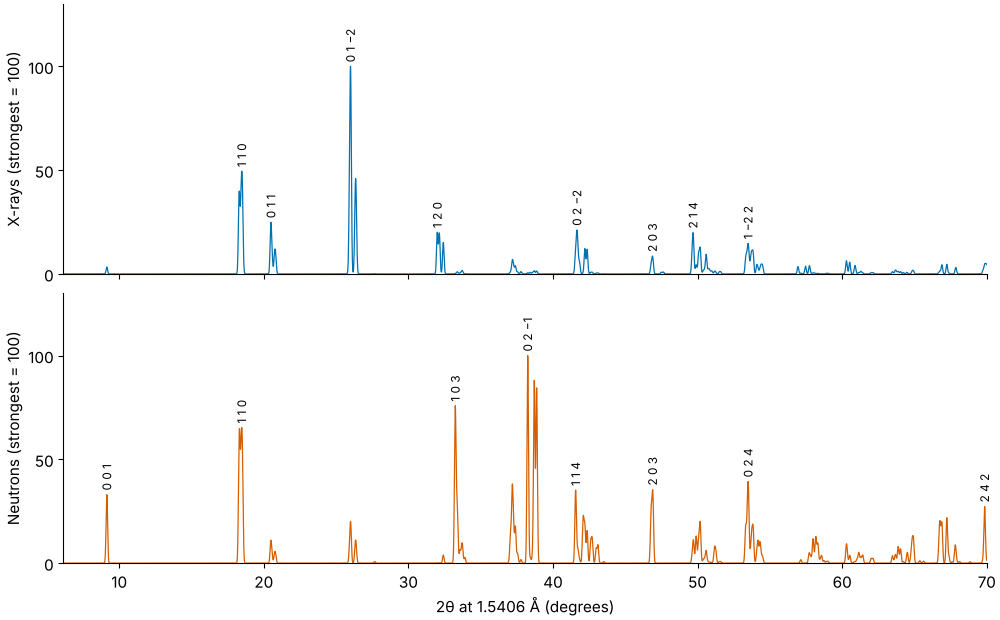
The calculated powder pattern of S3, for X-rays (top) and neutrons (bottom). Lines are given a full width of 0.12°, and some strong peaks are labelled, in the conventional cell of S3, by the reflection that adds the most at their top.

## Polymorph S3

DFT's static cell, in P1, has a = 5.467, b = 5.536 and c = 9.587 Å, with α = 89.4°, β = 88.9° and γ = 60.5°. The thermal strain comes from the learned potential's phonons in twelve strained cells. To first order it is the elastic compliance times Σ E·γ/V, where E is a mode's energy with its zero-point part, γ its Grüneisen tensor and V the volume. At 300 K that gives 0.98%, 0.98% and 0.83% along a, b and c. The cell then has a = 5.521, b = 5.591 and c = 9.666 Å, with α = 89.5°, β = 89.0° and γ = 60.1°, which is 2.4% larger in volume. The fractional coordinates are left as DFT's.

### Thermal motion

An atom of mass m has U = Σ E·e·e*/(m·ω²), averaged over the mesh's wave vectors and summed over the branches, where E is a mode's energy with its zero-point part and e the atom's part of its eigenvector. These come from the learned potential's harmonic phonons, on a mesh of 12×12×6. A finite mesh misses a little of the longest waves' motion. At 300 K the distinct sites have the following, in Å², with B = 8π²U for the mean.

| Element and Wyckoff letter | x | y | z | Least U | Middle | Greatest | Mean U | B |
| --- | --- | --- | --- | --- | --- | --- | --- | --- |
| O a | 0.6779 | 0.0979 | 0.2589 | 0.0201 | 0.0461 | 0.0669 | 0.0444 | 3.50 |
| O a | 0.5801 | 0.0910 | 0.1480 | 0.0229 | 0.0264 | 0.0399 | 0.0297 | 2.35 |
| F a | 0.2352 | 0.2925 | 0.6071 | 0.0068 | 0.0228 | 0.0440 | 0.0245 | 1.94 |
| F a | 0.6771 | 0.5902 | 0.3074 | 0.0070 | 0.0197 | 0.0277 | 0.0181 | 1.43 |
| F a | 0.8820 | 0.7655 | 0.8398 | 0.0072 | 0.0192 | 0.0468 | 0.0244 | 1.92 |
| F a | 0.1542 | 0.6254 | 0.3800 | 0.0075 | 0.0154 | 0.0292 | 0.0174 | 1.37 |
| F a | 0.7072 | 0.7614 | 0.5741 | 0.0068 | 0.0228 | 0.0439 | 0.0245 | 1.94 |
| F a | 0.1895 | 0.1071 | 0.3420 | 0.0070 | 0.0197 | 0.0277 | 0.0181 | 1.43 |
| F a | 0.3494 | 0.2394 | 0.8768 | 0.0072 | 0.0192 | 0.0468 | 0.0244 | 1.93 |
| F a | 0.0595 | 0.1009 | 0.0655 | 0.0074 | 0.0172 | 0.0282 | 0.0176 | 1.39 |
| F a | 0.0875 | 0.5845 | 0.1055 | 0.0065 | 0.0165 | 0.0176 | 0.0136 | 1.07 |
| F a | 0.8249 | 0.2958 | 0.8022 | 0.0065 | 0.0167 | 0.0281 | 0.0171 | 1.35 |
| F a | 0.5755 | 0.6189 | 0.0322 | 0.0075 | 0.0173 | 0.0281 | 0.0176 | 1.39 |
| F a | 0.7671 | 0.2349 | 0.5328 | 0.0072 | 0.0147 | 0.0323 | 0.0181 | 1.43 |
| Mn a | 0.2898 | 0.7729 | 0.2055 | 0.0068 | 0.0081 | 0.0082 | 0.0077 | 0.61 |
| Mn a | 0.6286 | 0.0963 | 0.7055 | 0.0066 | 0.0080 | 0.0080 | 0.0075 | 0.59 |
| Sn a | 0.9615 | 0.4358 | 0.9533 | 0.0052 | 0.0069 | 0.0069 | 0.0063 | 0.50 |
| Sn a | 0.9552 | 0.4365 | 0.4577 | 0.0051 | 0.0067 | 0.0071 | 0.0063 | 0.50 |

| T (K) | Mean U of O | Mean U of F | Mean U of Mn | Mean U of Sn |
| --- | --- | --- | --- | --- |
| 0 | 0.0082 | 0.0048 | 0.0019 | 0.0011 |
| 100 | 0.0142 | 0.0080 | 0.0031 | 0.0024 |
| 200 | 0.0253 | 0.0136 | 0.0053 | 0.0043 |
| 300 | 0.0370 | 0.0196 | 0.0076 | 0.0063 |
| 400 | 0.0490 | 0.0258 | 0.0100 | 0.0084 |
| 600 | 0.0729 | 0.0382 | 0.0149 | 0.0125 |
| 900 | 0.1091 | 0.0570 | 0.0222 | 0.0187 |

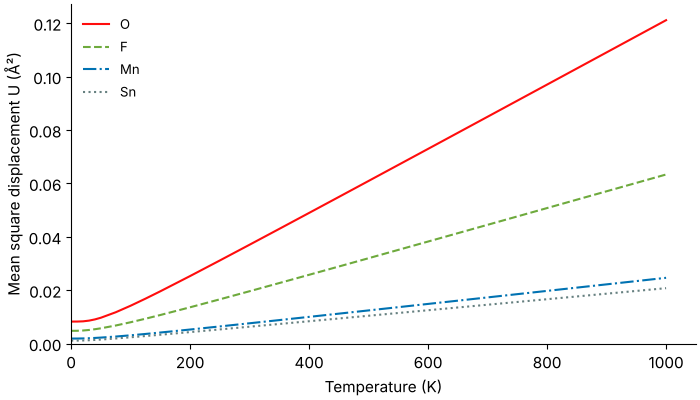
The harmonic mean square displacement along one direction in S3, averaged over directions and over each element's atoms. What remains at 0 K is zero-point motion.

### The strongest X-ray line, worked through

For 1 1 0, d = 4.8074 Å, so 2θ = 18.44° and sin θ/λ = 0.1040 per Å. Each element's sum is over its atoms in the calculated cell of 18, and holds their phases and thermal factors.

| Element | f (electrons) | Sum, real part | Imaginary part |
| --- | --- | --- | --- |
| O | 7.19 | −0.306 | −1.827 |
| F | 8.25 | −1.432 | 1.246 |
| Mn | 22.46 | 0.761 | −0.600 |
| Sn | 46.12 | −1.568 | 1.223 |

Adding f times each sum gives |F| = 80.0 electrons. The line's strength is |F|² times the number of equivalent reflections, 2, times the Lorentz and polarisation factor (1 + cos²2θ)/(sin²θ·cos θ) = 75.0. Neutrons have the same form without the factor 1 + cos²2θ.

### Lines

From 2θ = 3.1° to 70°, 182 distinct reflections reach 1% of the strongest for X-rays or for neutrons. These are the 150 strongest. Reflections that overlap are listed apart.

| h k l | d (Å) | 2θ (°) | Equivalents | X-ray F (electrons) | X-ray strength (strongest = 100) | Neutron F (fm) | Neutron strength (strongest = 100) |
| --- | --- | --- | --- | --- | --- | --- | --- |
| 0 0 1 | 9.6650 | 9.14 | 2 | 12.3 | 9.9 | 10.1 | 37.8 |
| 0 1 0 | 4.8476 | 18.29 | 2 | 76.7 | 93.6 | 22.5 | 47.8 |
| 0 0 2 | 4.8325 | 18.34 | 2 | 48.9 | 37.8 | 19.7 | 36.4 |
| 1 1 0 | 4.8074 | 18.44 | 2 | 80.0 | 100.0 | 23.3 | 50.5 |
| 1 0 0 | 4.7867 | 18.52 | 2 | 80.1 | 99.4 | 23.3 | 50.0 |
| 0 1 −1 | 4.3337 | 20.48 | 2 | 42.7 | 23.0 | 7.3 | 4.1 |
| 0 1 1 | 4.3326 | 20.48 | 2 | 42.9 | 23.2 | 7.5 | 4.3 |
| 1 1 1 | 4.3299 | 20.50 | 2 | 41.3 | 21.4 | 6.7 | 3.4 |
| 1 0 1 | 4.3152 | 20.57 | 2 | 41.7 | 21.7 | 6.7 | 3.3 |
| 1 1 −1 | 4.2792 | 20.74 | 2 | 43.7 | 23.4 | 7.7 | 4.3 |
| 1 0 −1 | 4.2641 | 20.82 | 2 | 43.6 | 23.2 | 7.5 | 4.2 |
| 1 1 2 | 3.4336 | 25.93 | 2 | 107.2 | 88.4 | 11.0 | 5.8 |
| 1 0 2 | 3.4265 | 25.98 | 2 | 107.4 | 88.3 | 11.2 | 6.0 |
| 0 1 −2 | 3.4229 | 26.01 | 2 | 110.4 | 93.1 | 12.8 | 7.8 |
| 0 1 2 | 3.4219 | 26.02 | 2 | 111.1 | 94.2 | 13.0 | 8.1 |
| 1 1 −2 | 3.3833 | 26.32 | 2 | 105.1 | 82.3 | 12.9 | 7.8 |
| 1 0 −2 | 3.3756 | 26.38 | 2 | 104.6 | 81.1 | 12.8 | 7.5 |
| 1 2 0 | 2.7951 | 31.99 | 2 | 109.3 | 58.6 | 2.1 | 0.1 |
| 1 −1 0 | 2.7828 | 32.14 | 2 | 109.0 | 57.7 | 2.2 | 0.2 |
| 2 1 0 | 2.7600 | 32.41 | 2 | 97.0 | 45.0 | 11.9 | 4.4 |
| 1 1 3 | 2.6947 | 33.22 | 2 | 7.2 | 0.2 | 39.7 | 47.2 |
| 1 0 3 | 2.6914 | 33.26 | 2 | 5.7 | 0.1 | 38.6 | 44.5 |
| 0 1 −3 | 2.6835 | 33.36 | 2 | 16.9 | 1.3 | 19.9 | 11.8 |
| 0 1 3 | 2.6828 | 33.37 | 2 | 15.8 | 1.1 | 20.7 | 12.8 |
| 1 2 −1 | 2.6790 | 33.42 | 2 | 14.6 | 0.9 | 13.6 | 5.5 |
| −1 1 1 | 2.6679 | 33.56 | 2 | 13.7 | 0.8 | 12.9 | 4.9 |
| 2 1 1 | 2.6660 | 33.59 | 2 | 10.9 | 0.5 | 8.7 | 2.2 |
| 1 1 −3 | 2.6582 | 33.69 | 2 | 25.6 | 2.9 | 14.6 | 6.2 |
| 1 0 −3 | 2.6543 | 33.74 | 2 | 25.2 | 2.8 | 14.7 | 6.3 |
| 2 1 −1 | 2.6420 | 33.90 | 2 | 7.2 | 0.2 | 10.4 | 3.1 |
| 0 2 0 | 2.4238 | 37.06 | 2 | 23.0 | 1.9 | 24.1 | 14.2 |
| 0 0 4 | 2.4163 | 37.18 | 2 | 63.9 | 14.5 | 38.5 | 36.2 |
| 2 1 2 | 2.4145 | 37.21 | 2 | 31.7 | 3.5 | 10.6 | 2.7 |
| 1 2 −2 | 2.4107 | 37.27 | 2 | 50.6 | 9.0 | 25.5 | 15.8 |
| 2 2 0 | 2.4037 | 37.38 | 2 | 29.3 | 3.0 | 15.0 | 5.4 |
| −1 1 2 | 2.4024 | 37.40 | 2 | 49.4 | 8.5 | 24.7 | 14.7 |
| 2 0 0 | 2.3933 | 37.55 | 2 | 29.5 | 3.0 | 14.8 | 5.3 |
| 2 1 −2 | 2.3792 | 37.78 | 2 | 31.4 | 3.4 | 9.1 | 2.0 |
| 0 2 −1 | 2.3512 | 38.25 | 2 | 17.6 | 1.0 | 51.0 | 60.3 |
| 0 2 1 | 2.3509 | 38.25 | 2 | 14.6 | 0.7 | 48.4 | 54.3 |
| 2 2 1 | 2.3407 | 38.43 | 2 | 26.7 | 2.3 | 11.2 | 2.9 |
| 2 0 1 | 2.3313 | 38.59 | 2 | 23.7 | 1.8 | 13.5 | 4.2 |
| 2 2 −1 | 2.3246 | 38.70 | 2 | 37.1 | 4.5 | 66.4 | 100.0 |
| 2 0 −1 | 2.3151 | 38.87 | 2 | 36.1 | 4.2 | 65.4 | 96.2 |
| 1 1 4 | 2.1718 | 41.55 | 2 | 77.3 | 16.5 | 33.2 | 22.0 |
| 1 0 4 | 2.1701 | 41.58 | 2 | 75.7 | 15.8 | 31.7 | 20.0 |
| 0 2 −2 | 2.1668 | 41.65 | 2 | 85.9 | 20.3 | 7.3 | 1.1 |
| 0 2 2 | 2.1663 | 41.66 | 2 | 82.2 | 18.6 | 4.9 | 0.5 |
| 2 2 2 | 2.1649 | 41.69 | 2 | 73.9 | 15.0 | 9.6 | 1.8 |
| 0 1 −4 | 2.1628 | 41.73 | 2 | 50.7 | 7.0 | 10.6 | 2.2 |
| 0 1 4 | 2.1623 | 41.74 | 2 | 53.9 | 7.9 | 13.2 | 3.5 |
| 2 0 2 | 2.1576 | 41.83 | 2 | 74.7 | 15.2 | 9.1 | 1.6 |
| 1 1 −4 | 2.1462 | 42.07 | 2 | 12.6 | 0.4 | 27.6 | 14.9 |
| 1 0 −4 | 2.1441 | 42.11 | 2 | 15.6 | 0.7 | 24.9 | 12.1 |
| 2 2 −2 | 2.1396 | 42.20 | 2 | 115.9 | 35.8 | 31.5 | 19.2 |
| 2 0 −2 | 2.1320 | 42.36 | 2 | 114.8 | 34.9 | 30.4 | 17.8 |
| 1 2 3 | 2.1201 | 42.61 | 2 | 28.0 | 2.1 | 24.1 | 11.1 |
| 1 −1 3 | 2.1153 | 42.71 | 2 | 29.6 | 2.3 | 25.6 | 12.5 |
| 1 2 −3 | 2.1025 | 42.98 | 2 | 21.4 | 1.2 | 20.4 | 7.8 |
| −1 1 3 | 2.0968 | 43.11 | 2 | 23.8 | 1.4 | 22.8 | 9.7 |
| 2 2 3 | 1.9403 | 46.78 | 2 | 74.3 | 11.7 | 39.8 | 25.8 |
| 0 2 −3 | 1.9371 | 46.86 | 2 | 59.0 | 7.4 | 22.1 | 7.9 |
| 0 2 3 | 1.9366 | 46.88 | 2 | 60.9 | 7.8 | 23.8 | 9.2 |
| 2 0 3 | 1.9351 | 46.91 | 2 | 73.5 | 11.4 | 39.1 | 24.8 |
| 2 2 −3 | 1.9131 | 47.49 | 2 | 35.1 | 2.5 | 0.9 | 0.0 |
| 2 0 −3 | 1.9076 | 47.63 | 2 | 37.0 | 2.8 | 2.0 | 0.1 |
| 1 2 4 | 1.8356 | 49.62 | 2 | 112.2 | 23.3 | 15.1 | 3.3 |
| 2 1 4 | 1.8336 | 49.68 | 2 | 110.0 | 22.4 | 12.2 | 2.2 |
| 1 −1 4 | 1.8326 | 49.71 | 2 | 113.1 | 23.6 | 16.5 | 4.0 |
| 1 3 0 | 1.8323 | 49.72 | 2 | 56.4 | 5.9 | 20.7 | 6.3 |
| 1 −2 0 | 1.8266 | 49.89 | 2 | 56.6 | 5.9 | 21.4 | 6.7 |
| 2 3 0 | 1.8258 | 49.91 | 2 | 63.9 | 7.5 | 24.4 | 8.6 |
| 1 2 −4 | 1.8204 | 50.07 | 2 | 124.1 | 27.9 | 29.7 | 12.8 |
| 2 −1 0 | 1.8167 | 50.18 | 2 | 64.1 | 7.4 | 24.4 | 8.6 |
| −1 1 4 | 1.8165 | 50.18 | 2 | 124.6 | 28.0 | 30.1 | 13.1 |
| 3 2 0 | 1.8094 | 50.39 | 2 | 50.9 | 4.6 | 12.1 | 2.1 |
| 3 1 0 | 1.8061 | 50.49 | 2 | 50.8 | 4.6 | 11.7 | 1.9 |
| 2 1 −4 | 1.8028 | 50.59 | 2 | 113.7 | 22.9 | 20.0 | 5.7 |
| 1 3 1 | 1.8021 | 50.61 | 2 | 33.9 | 2.0 | 5.2 | 0.4 |
| 1 −2 1 | 1.7968 | 50.77 | 2 | 34.7 | 2.1 | 4.5 | 0.3 |
| 2 3 −1 | 1.7904 | 50.96 | 2 | 36.1 | 2.3 | 3.6 | 0.2 |
| 2 −1 1 | 1.7892 | 51.00 | 2 | 35.1 | 2.1 | 3.0 | 0.1 |
| 3 2 1 | 1.7839 | 51.16 | 2 | 13.8 | 0.3 | 21.2 | 6.3 |
| −2 1 1 | 1.7817 | 51.23 | 2 | 35.8 | 2.2 | 4.1 | 0.2 |
| 3 1 1 | 1.7808 | 51.26 | 2 | 14.4 | 0.4 | 20.7 | 5.9 |
| 3 2 −1 | 1.7731 | 51.50 | 2 | 40.4 | 2.8 | 6.9 | 0.7 |
| 3 1 −1 | 1.7700 | 51.60 | 2 | 41.0 | 2.9 | 7.3 | 0.7 |
| 2 2 4 | 1.7168 | 53.32 | 2 | 66.8 | 7.0 | 32.8 | 14.1 |
| 1 3 2 | 1.7164 | 53.33 | 2 | 93.9 | 13.8 | 19.1 | 4.7 |
| 2 3 2 | 1.7143 | 53.40 | 2 | 88.1 | 12.2 | 16.8 | 3.7 |
| 2 0 4 | 1.7133 | 53.44 | 2 | 66.2 | 6.9 | 32.5 | 13.7 |
| 1 −2 2 | 1.7120 | 53.48 | 2 | 91.7 | 13.1 | 17.0 | 3.8 |
| 0 2 −4 | 1.7115 | 53.50 | 2 | 71.4 | 8.0 | 34.1 | 15.1 |
| 0 2 4 | 1.7110 | 53.51 | 2 | 72.4 | 8.2 | 35.3 | 16.2 |
| 1 3 −2 | 1.7103 | 53.54 | 2 | 92.7 | 13.4 | 19.1 | 4.8 |
| 2 −1 2 | 1.7070 | 53.65 | 2 | 86.9 | 11.7 | 16.4 | 3.5 |
| −1 2 2 | 1.7053 | 53.71 | 2 | 92.3 | 13.2 | 18.7 | 4.5 |
| 3 2 2 | 1.7039 | 53.75 | 2 | 102.2 | 16.1 | 30.3 | 11.8 |
| 2 3 −2 | 1.7017 | 53.83 | 2 | 88.9 | 12.2 | 20.0 | 5.2 |
| 3 1 2 | 1.7012 | 53.85 | 2 | 102.5 | 16.1 | 31.2 | 12.5 |
| −2 1 2 | 1.6941 | 54.09 | 2 | 87.8 | 11.7 | 19.2 | 4.7 |
| 2 2 −4 | 1.6917 | 54.18 | 2 | 64.2 | 6.2 | 29.7 | 11.2 |
| 2 0 −4 | 1.6878 | 54.31 | 2 | 63.7 | 6.1 | 29.3 | 10.9 |
| 3 2 −2 | 1.6853 | 54.40 | 2 | 85.5 | 11.0 | 16.1 | 3.3 |
| 3 1 −2 | 1.6825 | 54.49 | 2 | 85.2 | 10.9 | 16.2 | 3.3 |
| 0 3 0 | 1.6159 | 56.94 | 2 | 88.6 | 10.6 | 1.7 | 0.0 |
| 3 3 0 | 1.6025 | 57.46 | 2 | 91.5 | 11.1 | 3.2 | 0.1 |
| 2 3 3 | 1.5961 | 57.71 | 2 | 19.5 | 0.5 | 13.7 | 2.2 |
| 3 0 0 | 1.5956 | 57.73 | 2 | 90.4 | 10.7 | 2.4 | 0.1 |
| 2 −1 3 | 1.5903 | 57.94 | 2 | 17.9 | 0.4 | 15.6 | 2.8 |
| 1 3 −3 | 1.5891 | 57.99 | 2 | 3.5 | 0.0 | 31.7 | 11.5 |
| −1 2 3 | 1.5849 | 58.16 | 2 | 4.3 | 0.0 | 30.7 | 10.7 |
| 1 2 −5 | 1.5836 | 58.21 | 2 | 18.3 | 0.4 | 22.0 | 5.5 |
| −1 1 5 | 1.5810 | 58.32 | 2 | 19.1 | 0.5 | 23.0 | 6.0 |
| 2 3 −3 | 1.5809 | 58.32 | 2 | 16.3 | 0.3 | 19.4 | 4.3 |
| −2 1 3 | 1.5747 | 58.57 | 2 | 17.3 | 0.4 | 18.8 | 4.0 |
| 1 1 6 | 1.5342 | 60.28 | 2 | 88.3 | 9.3 | 21.6 | 5.0 |
| 1 0 6 | 1.5337 | 60.30 | 2 | 87.1 | 9.0 | 20.1 | 4.3 |
| 0 1 −6 | 1.5288 | 60.51 | 2 | 82.9 | 8.1 | 13.2 | 1.9 |
| 0 1 6 | 1.5285 | 60.52 | 2 | 83.7 | 8.3 | 14.0 | 2.1 |
| 1 1 −6 | 1.5206 | 60.87 | 2 | 73.6 | 6.3 | 5.3 | 0.3 |
| 1 0 −6 | 1.5198 | 60.91 | 2 | 73.7 | 6.3 | 5.3 | 0.3 |
| 3 3 −2 | 1.5144 | 61.15 | 2 | 38.1 | 1.7 | 20.9 | 4.6 |
| 3 0 −2 | 1.5084 | 61.42 | 2 | 37.6 | 1.6 | 20.6 | 4.5 |
| 2 2 −5 | 1.4956 | 62.00 | 2 | 42.0 | 2.0 | 15.7 | 2.6 |
| 2 0 −5 | 1.4929 | 62.13 | 2 | 41.9 | 2.0 | 16.1 | 2.7 |
| 2 3 4 | 1.4645 | 63.47 | 2 | 50.8 | 2.7 | 17.3 | 3.0 |
| 2 −1 4 | 1.4601 | 63.68 | 2 | 51.3 | 2.8 | 17.8 | 3.1 |
| 1 3 −4 | 1.4562 | 63.87 | 2 | 57.6 | 3.5 | 30.3 | 9.1 |
| −1 2 4 | 1.4530 | 64.03 | 2 | 56.2 | 3.3 | 28.4 | 7.9 |
| 2 3 −4 | 1.4490 | 64.23 | 2 | 44.3 | 2.0 | 9.1 | 0.8 |
| 3 3 3 | 1.4433 | 64.51 | 2 | 15.9 | 0.3 | 22.0 | 4.7 |
| 3 0 3 | 1.4384 | 64.76 | 2 | 13.7 | 0.2 | 19.5 | 3.7 |
| 3 2 −4 | 1.4368 | 64.84 | 2 | 60.7 | 3.7 | 32.6 | 10.3 |
| 3 1 −4 | 1.4351 | 64.93 | 2 | 62.4 | 3.9 | 34.7 | 11.7 |
| 1 2 6 | 1.4008 | 66.72 | 2 | 48.2 | 2.2 | 38.8 | 14.0 |
| 1 −1 6 | 1.3995 | 66.79 | 2 | 48.2 | 2.2 | 38.8 | 14.0 |
| 2 4 0 | 1.3975 | 66.90 | 2 | 116.7 | 12.9 | 47.5 | 20.9 |
| 2 −2 0 | 1.3914 | 67.23 | 2 | 117.8 | 13.0 | 49.8 | 22.9 |
| 1 2 −6 | 1.3906 | 67.27 | 2 | 32.8 | 1.0 | 18.0 | 3.0 |
| −1 1 6 | 1.3888 | 67.37 | 2 | 34.5 | 1.1 | 20.3 | 3.8 |
| 2 1 −6 | 1.3810 | 67.81 | 2 | 40.2 | 1.5 | 27.7 | 7.0 |
| 4 2 0 | 1.3800 | 67.86 | 2 | 95.3 | 8.4 | 19.4 | 3.4 |
| 2 2 6 | 1.3474 | 69.74 | 2 | 76.1 | 5.0 | 13.5 | 1.6 |
| 2 0 6 | 1.3457 | 69.84 | 2 | 76.0 | 5.0 | 13.4 | 1.6 |
| 2 4 2 | 1.3455 | 69.85 | 2 | 59.8 | 3.1 | 55.0 | 26.5 |
| 1 4 0 | 1.3450 | 69.88 | 2 | 52.0 | 2.3 | 20.3 | 3.6 |
| 3 3 4 | 1.3446 | 69.90 | 2 | 80.9 | 5.7 | 2.3 | 0.0 |
| 0 3 −4 | 1.3434 | 69.98 | 2 | 85.2 | 6.3 | 8.2 | 0.6 |
| 0 3 4 | 1.3430 | 70.00 | 2 | 84.2 | 6.1 | 5.9 | 0.3 |

## Limits

As a test, six supercells were drawn from the harmonic phonons' own distribution of displacements, with zero-point motion. This is the rms force that the harmonic constants miss in them, as a share of the whole, at the first of 100, 300 and 600 K where it passes 40%. The test's supercell is smaller than the phonons', and has harmonic constants of its own. A large share need not shift an element's mean frequency much.

| T (K) | All atoms of S3 | O | F | Mn | Sn |
| --- | --- | --- | --- | --- | --- |
| 100 | 48% | 64% | 19% | 24% | 21% |

Texture, absorption, anomalous scattering and diffuse scattering are left out. The peaks' angles have no error bar, since the learned potential's relaxed structure is too far from DFT's for their lines to be compared. The neutron pattern is the nuclei's alone, with no magnetic lines. For these phonons DFT's structure of S3 was relaxed afresh in the learned potential, which changed it by 1.4% in volume and up to 0.35 Å in an atom's place. Only the thermal motion and expansion come from the result, which can differ from the search's structure too. In S3 48% of the rms force at 100 K isn't harmonic, so its values at that temperature and above are rough. No separate long-range electric term is added to the phonons, so the splitting of longitudinal from transverse optical modes is missing at Γ and rough near it. Fluorescence from Mn would raise the background at this wavelength (copper Kα₁).
